# Thermal conductivity of the lattice: Ce2Zn3Te4F6, polymorph S1

The nominal charges in Ce2Zn3Te4F6 are Ce +4, Zn +2, Te -2 and F -1.

The phonons here are calculated in the learned interatomic potential that was used for the structure search.

Phonons carry heat in two ways. Each mode travels as a particle until it is scattered, which gives κ = Σ c·v·v·τ/V from its heat capacity c, group velocity v and lifetime τ. Where branches lie closer together than their widths, heat also passes between them like a wave. That second part, the coherence, comes from the terms of the Green–Kubo formula that join two different branches at one wave vector, each weighted by a Lorentzian of their difference in frequency with the sum of their widths. It is negligible in simple crystals, but its share grows with temperature, and it can dominate in large or soft cells. Both need the modes' widths, and so the cubic part of the energy.

## Polymorph S1

The structure (60 atoms in the primitive cell) is at rest in the potential, and its harmonic constants come from a supercell of 1860 atoms.

### How anharmonic it is

Six supercells were drawn at each temperature from the harmonic phonons' own distribution of displacements, with zero-point motion and without modes under 0.3 THz. The measure is the rms of the force that the harmonic constants miss, over the rms of the whole force. The test's supercell is smaller than the phonons', and has harmonic constants of its own. Perturbation theory is taken here to be rough where that passes 0.4.

| T (K) | All atoms | F | Zn | Te | Ce |
| --- | --- | --- | --- | --- | --- |
| 100 | 0.191 | 0.190 | 0.204 | 0.152 | 0.212 |
| 300 | 0.260 | 0.256 | 0.293 | 0.237 | 0.268 |
| 600 | 0.369 | 0.368 | 0.398 | 0.334 | 0.383 |

### Third-order force constants

Each atom of the primitive cell was moved by ±0.03 Å along each axis, together with each atom within 6.13 Å of it, in a supercell of 120 atoms. That took 97,920 supercells. From the force F on a third atom, Φ = −[F(+,+) − F(+,−) − F(−,+) + F(−,−)]/(4h²), where h is the step. The constants were kept for the 63,120 ordered sets of three atoms, the first in the primitive cell, that all lie within that range of one another. They should not depend on the order of the three, and averaging over the orders changed them by 1.33%. They should also sum to zero over any one atom, since moving the whole crystal costs nothing. The cut-off breaks that rule slightly, and restoring it changed them by 1.72%.

### Widths

A mode decays into two others, or merges with one, at a rate given by the golden rule, and its width is that rate over 2π. The sum runs over a mesh of 72 wave vectors, of which 28 are distinct, with tetrahedra for the conservation of energy. Natural isotopes add a width that doesn't depend on temperature. Widths here are full widths in THz, and a lifetime is τ = 1/(2π × width). These are the optical modes at Γ. The rule fails for a mode that is wider than its frequency, and overstates the isotopes' width in a flat branch. No separate long-range electric term is added to the phonons, so the splitting of longitudinal from transverse optical modes is missing at Γ and rough near it.

| Mode | THz | Width at 100 K | 300 K | 600 K | From isotopes | Lifetime at 300 K (ps) |
| --- | --- | --- | --- | --- | --- | --- |
| 4 | 0.77 | 0.0014 | 0.0055 | 0.0114 | 0.0000 | 28.9 |
| 5 | 0.78 | 0.0045 | 0.0151 | 0.0306 | 0.0000 | 10.5 |
| 6 | 1.02 | 0.0034 | 0.0118 | 0.0240 | 0.0002 | 13.3 |
| 7 | 1.07 | 0.0053 | 0.0179 | 0.0363 | 0.0002 | 8.78 |
| 8 | 1.10 | 0.0048 | 0.0166 | 0.0338 | 0.0003 | 9.42 |
| 9 | 1.14 | 0.0045 | 0.0154 | 0.0312 | 0.0002 | 10.2 |
| 10 | 1.20 | 0.0037 | 0.0137 | 0.0282 | 0.0001 | 11.5 |
| 11 | 1.27 | 0.0034 | 0.0135 | 0.0279 | 0.0002 | 11.7 |
| 12 | 1.29 | 0.0028 | 0.0103 | 0.0212 | 0.0003 | 15.0 |
| 13 | 1.36 | 0.0027 | 0.0102 | 0.0211 | 0.0002 | 15.2 |
| 14 | 1.37 | 0.0031 | 0.0120 | 0.0247 | 0.0002 | 13.0 |
| 15 | 1.41 | 0.0071 | 0.0261 | 0.0534 | 0.0005 | 5.97 |
| 16 | 1.43 | 0.0047 | 0.0175 | 0.0359 | 0.0004 | 8.89 |
| 17 | 1.56 | 0.0035 | 0.0128 | 0.0263 | 0.0006 | 11.9 |
| 18 | 1.61 | 0.0043 | 0.0157 | 0.0323 | 0.0005 | 9.78 |
| 19 | 1.61 | 0.0043 | 0.0156 | 0.0321 | 0.0006 | 9.79 |
| 20 | 1.68 | 0.0051 | 0.0191 | 0.0392 | 0.0006 | 8.08 |
| 21 | 1.75 | 0.0059 | 0.0234 | 0.0485 | 0.0005 | 6.65 |
| 22 | 1.76 | 0.0050 | 0.0196 | 0.0403 | 0.0008 | 7.83 |
| 23 | 1.85 | 0.0065 | 0.0253 | 0.0523 | 0.0002 | 6.24 |
| 24 | 1.86 | 0.0057 | 0.0229 | 0.0474 | 0.0006 | 6.78 |
| 25 | 1.91 | 0.0113 | 0.0457 | 0.0948 | 0.0004 | 3.46 |
| 26 | 1.99 | 0.0091 | 0.0340 | 0.0698 | 0.0008 | 4.57 |
| 27 | 2.00 | 0.0111 | 0.0400 | 0.0820 | 0.0005 | 3.93 |
| 28 | 2.01 | 0.0099 | 0.0418 | 0.0870 | 0.0009 | 3.73 |
| 29 | 2.02 | 0.0085 | 0.0311 | 0.0637 | 0.0005 | 5.03 |
| 30 | 2.04 | 0.0092 | 0.0431 | 0.0910 | 0.0001 | 3.68 |
| 31 | 2.04 | 0.0092 | 0.0431 | 0.0910 | 0.0001 | 3.68 |
| 32 | 2.08 | 0.0063 | 0.0260 | 0.0541 | 0.0002 | 6.07 |
| 33 | 2.15 | 0.0097 | 0.0349 | 0.0714 | 0.0008 | 4.46 |
| 34 | 2.18 | 0.0086 | 0.0296 | 0.0601 | 0.0007 | 5.26 |
| 35 | 2.21 | 0.0078 | 0.0300 | 0.0620 | 0.0005 | 5.22 |
| 36 | 2.22 | 0.0099 | 0.0350 | 0.0713 | 0.0008 | 4.45 |
| 37 | 2.28 | 0.0132 | 0.0484 | 0.0991 | 0.0008 | 3.24 |
| 38 | 2.31 | 0.0113 | 0.0420 | 0.0866 | 0.0003 | 3.76 |
| 39 | 2.49 | 0.0118 | 0.0453 | 0.0935 | 0.0008 | 3.45 |
| 40 | 2.57 | 0.0166 | 0.0555 | 0.1125 | 0.0011 | 2.81 |
| 41 | 2.65 | 0.0162 | 0.0570 | 0.1163 | 0.0017 | 2.71 |
| 42 | 2.68 | 0.0142 | 0.0495 | 0.1010 | 0.0011 | 3.15 |
| 43 | 2.81 | 0.0205 | 0.0674 | 0.1364 | 0.0009 | 2.33 |
| 44 | 2.87 | 0.0161 | 0.0594 | 0.1221 | 0.0010 | 2.63 |
| 45 | 2.97 | 0.0162 | 0.0711 | 0.1492 | 0.0001 | 2.23 |
| 46 | 3.00 | 0.0264 | 0.0928 | 0.1897 | 0.0026 | 1.67 |
| 47 | 3.00 | 0.0215 | 0.0925 | 0.1942 | 0.0033 | 1.66 |
| 48 | 3.15 | 0.0214 | 0.0846 | 0.1756 | 0.0008 | 1.86 |
| 49 | 3.18 | 0.0222 | 0.0833 | 0.1719 | 0.0023 | 1.86 |
| 50 | 3.29 | 0.0182 | 0.0623 | 0.1268 | 0.0009 | 2.52 |
| 51 | 3.35 | 0.0214 | 0.0898 | 0.1873 | 0.0019 | 1.74 |
| 52 | 3.37 | 0.0215 | 0.0771 | 0.1583 | 0.0009 | 2.04 |
| 53 | 3.45 | 0.0162 | 0.0796 | 0.1698 | 0.0004 | 1.99 |
| 54 | 3.49 | 0.0205 | 0.0701 | 0.1427 | 0.0011 | 2.23 |
| 55 | 3.53 | 0.0153 | 0.0668 | 0.1402 | 0.0005 | 2.36 |
| 56 | 3.59 | 0.0184 | 0.0602 | 0.1216 | 0.0046 | 2.46 |
| 57 | 3.62 | 0.0235 | 0.0814 | 0.1660 | 0.0065 | 1.81 |
| 58 | 3.71 | 0.0247 | 0.1013 | 0.2108 | 0.0005 | 1.56 |
| 59 | 3.74 | 0.0390 | 0.1301 | 0.2642 | 0.0026 | 1.20 |
| 60 | 3.79 | 0.0186 | 0.0726 | 0.1505 | 0.0017 | 2.14 |
| 61 | 3.84 | 0.0197 | 0.0672 | 0.1368 | 0.0023 | 2.29 |
| 62 | 3.85 | 0.0244 | 0.0811 | 0.1646 | 0.0044 | 1.86 |
| 63 | 3.87 | 0.0264 | 0.0923 | 0.1885 | 0.0004 | 1.72 |
| 64 | 3.88 | 0.0322 | 0.1006 | 0.2024 | 0.0068 | 1.48 |
| 65 | 3.91 | 0.0166 | 0.0768 | 0.1626 | 0.0003 | 2.06 |
| 66 | 4.05 | 0.0246 | 0.0995 | 0.2069 | 0.0004 | 1.59 |
| 67 | 4.12 | 0.0297 | 0.1134 | 0.2338 | 0.0019 | 1.38 |
| 68 | 4.14 | 0.0286 | 0.1052 | 0.2159 | 0.0068 | 1.42 |
| 69 | 4.16 | 0.0250 | 0.0941 | 0.1937 | 0.0033 | 1.63 |
| 70 | 4.24 | 0.0335 | 0.1324 | 0.2749 | 0.0022 | 1.18 |
| 71 | 4.28 | 0.0218 | 0.0905 | 0.1890 | 0.0012 | 1.74 |
| 72 | 4.43 | 0.0427 | 0.1417 | 0.2873 | 0.0144 | 1.02 |
| 73 | 4.45 | 0.0363 | 0.1194 | 0.2422 | 0.0304 | 1.06 |
| 74 | 4.51 | 0.0256 | 0.0951 | 0.1958 | 0.0025 | 1.63 |
| 75 | 4.53 | 0.0459 | 0.1884 | 0.3928 | 0.0027 | 0.833 |
| 76 | 4.65 | 0.0355 | 0.1333 | 0.2747 | 0.0025 | 1.17 |
| 77 | 4.65 | 0.0421 | 0.1274 | 0.2555 | 0.0028 | 1.22 |
| 78 | 4.76 | 0.0228 | 0.0708 | 0.1427 | 0.0680 | 1.15 |
| 79 | 4.78 | 0.0399 | 0.1240 | 0.2498 | 0.0129 | 1.16 |
| 80 | 4.85 | 0.0428 | 0.1602 | 0.3303 | 0.0025 | 0.978 |
| 81 | 4.93 | 0.0386 | 0.1551 | 0.3225 | 0.0005 | 1.02 |
| 82 | 4.94 | 0.0408 | 0.1664 | 0.3470 | 0.0007 | 0.953 |
| 83 | 5.01 | 0.0388 | 0.1605 | 0.3347 | 0.0005 | 0.989 |
| 84 | 5.12 | 0.0265 | 0.0830 | 0.1671 | 0.0194 | 1.55 |
| 85 | 5.14 | 0.0226 | 0.0705 | 0.1421 | 0.0417 | 1.42 |
| 86 | 5.16 | 0.0180 | 0.0551 | 0.1109 | 0.0367 | 1.73 |
| 87 | 5.17 | 0.0192 | 0.0592 | 0.1192 | 0.0508 | 1.45 |
| 88 | 5.23 | 0.0158 | 0.0491 | 0.0990 | 0.0178 | 2.38 |
| 89 | 5.25 | 0.0171 | 0.0541 | 0.1095 | 0.0206 | 2.13 |
| 90 | 5.29 | 0.0178 | 0.0567 | 0.1146 | 0.0299 | 1.84 |
| 91 | 5.34 | 0.0332 | 0.1207 | 0.2486 | 0.0157 | 1.17 |
| 92 | 5.38 | 0.0175 | 0.0597 | 0.1220 | 0.0269 | 1.84 |
| 93 | 5.39 | 0.0122 | 0.0386 | 0.0781 | 0.0250 | 2.50 |
| 94 | 5.46 | 0.0324 | 0.1164 | 0.2394 | 0.0073 | 1.29 |
| 95 | 5.47 | 0.0205 | 0.0633 | 0.1275 | 0.0139 | 2.06 |
| 96 | 5.50 | 0.0320 | 0.1016 | 0.2057 | 0.0436 | 1.10 |
| 97 | 5.53 | 0.0273 | 0.1010 | 0.2091 | 0.0069 | 1.47 |
| 98 | 5.55 | 0.0338 | 0.1208 | 0.2484 | 0.0125 | 1.19 |
| 99 | 5.59 | 0.0245 | 0.0781 | 0.1582 | 0.0719 | 1.06 |
| 100 | 5.61 | 0.0269 | 0.0944 | 0.1938 | 0.0073 | 1.57 |
| 101 | 5.64 | 0.0397 | 0.1341 | 0.2739 | 0.0101 | 1.10 |
| 102 | 5.65 | 0.0382 | 0.1387 | 0.2862 | 0.0125 | 1.05 |
| 103 | 5.69 | 0.0191 | 0.0554 | 0.1107 | 0.0599 | 1.38 |
| 104 | 5.72 | 0.0359 | 0.1352 | 0.2796 | 0.0100 | 1.10 |
| 105 | 5.73 | 0.0211 | 0.0644 | 0.1298 | 0.0428 | 1.48 |
| 106 | 5.81 | 0.0389 | 0.1553 | 0.3245 | 0.0147 | 0.936 |
| 107 | 5.81 | 0.0253 | 0.0781 | 0.1576 | 0.0377 | 1.37 |
| 108 | 5.87 | 0.0252 | 0.0897 | 0.1848 | 0.0049 | 1.68 |
| 109 | 5.90 | 0.0481 | 0.1882 | 0.3908 | 0.0013 | 0.840 |
| 110 | 5.97 | 0.0507 | 0.1991 | 0.4137 | 0.0000 | 0.799 |
| 111 | 6.15 | 0.0286 | 0.0810 | 0.1614 | 0.0882 | 0.941 |
| 112 | 6.16 | 0.0292 | 0.0847 | 0.1693 | 0.1535 | 0.668 |
| 113 | 6.21 | 0.0177 | 0.0526 | 0.1058 | 0.0188 | 2.23 |
| 114 | 6.25 | 0.0457 | 0.1457 | 0.2957 | 0.0106 | 1.02 |
| 115 | 6.26 | 0.0458 | 0.1723 | 0.3575 | 0.0228 | 0.816 |
| 116 | 6.28 | 0.0309 | 0.1060 | 0.2175 | 0.0187 | 1.28 |
| 117 | 6.35 | 0.0432 | 0.1257 | 0.2519 | 0.0312 | 1.01 |
| 118 | 6.41 | 0.0572 | 0.1941 | 0.3963 | 0.0140 | 0.765 |
| 119 | 6.41 | 0.0499 | 0.1632 | 0.3317 | 0.0092 | 0.923 |
| 120 | 6.43 | 0.0475 | 0.1623 | 0.3332 | 0.0106 | 0.921 |
| 121 | 6.46 | 0.0582 | 0.2298 | 0.4808 | 0.0009 | 0.690 |
| 122 | 6.52 | 0.0459 | 0.1765 | 0.3669 | 0.0117 | 0.846 |
| 123 | 6.54 | 0.0613 | 0.1871 | 0.3771 | 0.0201 | 0.768 |
| 124 | 6.68 | 0.0567 | 0.2207 | 0.4584 | 0.0000 | 0.721 |
| 125 | 6.71 | 0.0672 | 0.2286 | 0.4675 | 0.0001 | 0.696 |
| 126 | 6.75 | 0.0646 | 0.2248 | 0.4610 | 0.0001 | 0.708 |
| 127 | 6.81 | 0.0685 | 0.2229 | 0.4532 | 0.0001 | 0.714 |
| 128 | 7.00 | 0.0772 | 0.2604 | 0.5313 | 0.0000 | 0.611 |
| 129 | 7.07 | 0.0785 | 0.2521 | 0.5112 | 0.0002 | 0.631 |
| 130 | 7.10 | 0.0939 | 0.2972 | 0.6022 | 0.0001 | 0.535 |
| 131 | 7.16 | 0.0471 | 0.1533 | 0.3117 | 0.0000 | 1.04 |
| 132 | 7.28 | 0.1115 | 0.3384 | 0.6818 | 0.0002 | 0.470 |
| 133 | 7.38 | 0.0941 | 0.2855 | 0.5755 | 0.0000 | 0.557 |
| 134 | 7.42 | 0.0775 | 0.2413 | 0.4879 | 0.0000 | 0.660 |
| 135 | 7.50 | 0.0956 | 0.2833 | 0.5693 | 0.0001 | 0.562 |
| 136 | 7.51 | 0.0801 | 0.2455 | 0.4953 | 0.0000 | 0.648 |
| 137 | 7.62 | 0.1113 | 0.3214 | 0.6432 | 0.0000 | 0.495 |
| 138 | 7.71 | 0.0731 | 0.2207 | 0.4439 | 0.0000 | 0.721 |
| 139 | 7.81 | 0.0948 | 0.2738 | 0.5479 | 0.0001 | 0.581 |
| 140 | 8.02 | 0.0695 | 0.2022 | 0.4051 | 0.0000 | 0.787 |
| 141 | 8.05 | 0.1010 | 0.2849 | 0.5684 | 0.0000 | 0.559 |
| 142 | 8.16 | 0.1154 | 0.3286 | 0.6566 | 0.0000 | 0.484 |
| 143 | 8.16 | 0.1037 | 0.3005 | 0.6021 | 0.0000 | 0.530 |
| 144 | 8.31 | 0.0884 | 0.2468 | 0.4917 | 0.0000 | 0.645 |
| 145 | 8.34 | 0.0779 | 0.2126 | 0.4223 | 0.0000 | 0.748 |
| 146 | 8.41 | 0.0658 | 0.1908 | 0.3821 | 0.0000 | 0.834 |
| 147 | 8.46 | 0.0795 | 0.2184 | 0.4345 | 0.0000 | 0.729 |
| 148 | 8.50 | 0.0718 | 0.2049 | 0.4099 | 0.0000 | 0.777 |
| 149 | 8.57 | 0.0838 | 0.2473 | 0.4966 | 0.0000 | 0.643 |
| 150 | 8.60 | 0.0988 | 0.2673 | 0.5303 | 0.0000 | 0.595 |
| 151 | 8.67 | 0.0915 | 0.2613 | 0.5226 | 0.0000 | 0.609 |
| 152 | 8.74 | 0.0915 | 0.2501 | 0.4972 | 0.0000 | 0.636 |
| 153 | 8.79 | 0.1206 | 0.3289 | 0.6532 | 0.0000 | 0.484 |
| 154 | 8.80 | 0.0724 | 0.2098 | 0.4201 | 0.0000 | 0.758 |
| 155 | 8.91 | 0.0924 | 0.2557 | 0.5090 | 0.0000 | 0.622 |
| 156 | 8.96 | 0.0816 | 0.2211 | 0.4386 | 0.0000 | 0.720 |
| 157 | 9.11 | 0.0934 | 0.2415 | 0.4763 | 0.0000 | 0.659 |
| 158 | 9.13 | 0.1017 | 0.2747 | 0.5451 | 0.0000 | 0.579 |
| 159 | 9.25 | 0.0989 | 0.2577 | 0.5087 | 0.0000 | 0.618 |
| 160 | 9.30 | 0.1330 | 0.3523 | 0.6976 | 0.0000 | 0.452 |
| 161 | 9.39 | 0.1244 | 0.3116 | 0.6112 | 0.0000 | 0.511 |
| 162 | 9.65 | 0.1820 | 0.4598 | 0.9040 | 0.0000 | 0.346 |
| 163 | 9.65 | 0.1208 | 0.3064 | 0.6025 | 0.0000 | 0.519 |
| 164 | 9.76 | 0.0749 | 0.1893 | 0.3720 | 0.0000 | 0.841 |
| 165 | 9.89 | 0.1283 | 0.3137 | 0.6134 | 0.0000 | 0.507 |
| 166 | 9.96 | 0.0969 | 0.2354 | 0.4596 | 0.0000 | 0.676 |
| 167 | 9.96 | 0.1430 | 0.3521 | 0.6894 | 0.0000 | 0.452 |
| 168 | 10.14 | 0.2616 | 0.6181 | 1.2021 | 0.0000 | 0.257 |
| 169 | 10.41 | 0.1496 | 0.3530 | 0.6860 | 0.0000 | 0.451 |
| 170 | 10.56 | 0.1238 | 0.2933 | 0.5705 | 0.0000 | 0.543 |
| 171 | 10.73 | 0.1168 | 0.2695 | 0.5219 | 0.0001 | 0.590 |
| 172 | 10.99 | 0.1266 | 0.2871 | 0.5546 | 0.0000 | 0.554 |
| 173 | 11.30 | 0.1421 | 0.3159 | 0.6081 | 0.0000 | 0.504 |
| 174 | 11.79 | 0.1615 | 0.3500 | 0.6708 | 0.0000 | 0.455 |
| 175 | 11.83 | 0.1870 | 0.4034 | 0.7726 | 0.0000 | 0.395 |
| 176 | 12.40 | 0.2967 | 0.6108 | 1.1610 | 0.0000 | 0.261 |
| 177 | 12.41 | 0.2871 | 0.5900 | 1.1212 | 0.0000 | 0.270 |
| 178 | 12.68 | 0.3811 | 0.7737 | 1.4668 | 0.0000 | 0.206 |
| 179 | 12.74 | 0.3247 | 0.6572 | 1.2452 | 0.0000 | 0.242 |
| 180 | 12.93 | 0.4298 | 0.8612 | 1.6288 | 0.0000 | 0.185 |

Over the whole mesh at 300 K, with the branches numbered by frequency and the means weighted by heat capacity:

| Branch | Mean THz | Heat capacity (kJ/(m³ K)) | Mean speed (km/s) | Mean width (THz) | Particle conductivity (mW/(m K)) |
| --- | --- | --- | --- | --- | --- |
| 1 | 0.68 | 10.5 | 1.017 | 0.0072 | 190.4 |
| 2 | 0.77 | 10.5 | 0.927 | 0.0090 | 187.5 |
| 3 | 0.91 | 10.5 | 0.756 | 0.0105 | 57.9 |
| 4 | 0.98 | 10.6 | 0.549 | 0.0117 | 22.3 |
| 5 | 1.05 | 10.6 | 0.450 | 0.0141 | 14.1 |
| 6 | 1.11 | 10.6 | 0.434 | 0.0142 | 10.8 |
| 7 | 1.17 | 10.6 | 0.382 | 0.0147 | 10.0 |
| 8 | 1.21 | 10.6 | 0.376 | 0.0158 | 7.9 |
| 9 | 1.26 | 10.6 | 0.441 | 0.0163 | 12.8 |
| 10 | 1.30 | 10.6 | 0.425 | 0.0160 | 10.5 |
| 11 | 1.35 | 10.6 | 0.317 | 0.0166 | 5.6 |
| 12 | 1.39 | 10.6 | 0.385 | 0.0188 | 6.7 |
| 13 | 1.44 | 10.6 | 0.329 | 0.0174 | 6.1 |
| 14 | 1.47 | 10.6 | 0.385 | 0.0173 | 9.9 |
| 15 | 1.51 | 10.6 | 0.369 | 0.0186 | 6.9 |
| 16 | 1.54 | 10.6 | 0.331 | 0.0184 | 4.9 |
| 17 | 1.58 | 10.6 | 0.287 | 0.0189 | 4.0 |
| 18 | 1.60 | 10.6 | 0.189 | 0.0197 | 1.5 |
| 19 | 1.64 | 10.6 | 0.227 | 0.0204 | 1.9 |
| 20 | 1.67 | 10.6 | 0.269 | 0.0205 | 2.6 |
| 21 | 1.72 | 10.6 | 0.247 | 0.0207 | 2.5 |
| 22 | 1.75 | 10.6 | 0.267 | 0.0220 | 2.2 |
| 23 | 1.79 | 10.6 | 0.268 | 0.0227 | 2.2 |
| 24 | 1.82 | 10.6 | 0.285 | 0.0233 | 2.5 |
| 25 | 1.87 | 10.6 | 0.221 | 0.0251 | 1.3 |
| 26 | 1.90 | 10.6 | 0.214 | 0.0247 | 1.3 |
| 27 | 1.93 | 10.6 | 0.348 | 0.0262 | 3.5 |
| 28 | 1.96 | 10.6 | 0.226 | 0.0293 | 1.5 |
| 29 | 2.00 | 10.6 | 0.307 | 0.0300 | 2.5 |
| 30 | 2.02 | 10.6 | 0.267 | 0.0312 | 2.3 |
| 31 | 2.08 | 10.6 | 0.263 | 0.0354 | 1.6 |
| 32 | 2.12 | 10.6 | 0.272 | 0.0337 | 1.6 |
| 33 | 2.16 | 10.6 | 0.227 | 0.0359 | 1.1 |
| 34 | 2.19 | 10.5 | 0.276 | 0.0364 | 1.9 |
| 35 | 2.24 | 10.5 | 0.558 | 0.0414 | 8.0 |
| 36 | 2.30 | 10.5 | 0.620 | 0.0399 | 8.3 |
| 37 | 2.36 | 10.5 | 0.350 | 0.0447 | 2.3 |
| 38 | 2.44 | 10.5 | 0.382 | 0.0473 | 2.7 |
| 39 | 2.53 | 10.5 | 0.486 | 0.0543 | 4.1 |
| 40 | 2.62 | 10.5 | 0.407 | 0.0641 | 2.5 |
| 41 | 2.68 | 10.5 | 0.620 | 0.0611 | 5.8 |
| 42 | 2.72 | 10.5 | 0.822 | 0.0664 | 7.4 |
| 43 | 2.80 | 10.5 | 0.943 | 0.0726 | 12.6 |
| 44 | 2.85 | 10.5 | 0.395 | 0.0726 | 2.1 |
| 45 | 2.92 | 10.5 | 0.589 | 0.0745 | 4.5 |
| 46 | 3.01 | 10.5 | 0.199 | 0.0875 | 0.3 |
| 47 | 3.07 | 10.4 | 0.238 | 0.0908 | 0.4 |
| 48 | 3.12 | 10.4 | 0.421 | 0.0835 | 2.0 |
| 49 | 3.19 | 10.4 | 0.356 | 0.0773 | 1.3 |
| 50 | 3.24 | 10.4 | 0.398 | 0.0752 | 1.7 |
| 51 | 3.31 | 10.4 | 0.497 | 0.0787 | 3.1 |
| 52 | 3.36 | 10.4 | 0.258 | 0.0751 | 0.8 |
| 53 | 3.42 | 10.4 | 0.350 | 0.0808 | 1.4 |
| 54 | 3.47 | 10.4 | 0.442 | 0.0809 | 2.9 |
| 55 | 3.54 | 10.4 | 0.250 | 0.0756 | 0.7 |
| 56 | 3.58 | 10.4 | 0.224 | 0.0763 | 0.5 |
| 57 | 3.63 | 10.4 | 0.141 | 0.0778 | 0.2 |
| 58 | 3.66 | 10.4 | 0.132 | 0.0821 | 0.2 |
| 59 | 3.72 | 10.3 | 0.340 | 0.0834 | 1.0 |
| 60 | 3.76 | 10.3 | 0.263 | 0.0873 | 0.7 |
| 61 | 3.79 | 10.3 | 0.261 | 0.0820 | 0.8 |
| 62 | 3.83 | 10.3 | 0.379 | 0.0844 | 1.7 |
| 63 | 3.91 | 10.3 | 0.257 | 0.1059 | 1.0 |
| 64 | 3.93 | 10.3 | 0.488 | 0.0985 | 3.6 |
| 65 | 3.98 | 10.3 | 0.280 | 0.1000 | 1.0 |
| 66 | 4.05 | 10.3 | 0.323 | 0.0948 | 1.0 |
| 67 | 4.12 | 10.3 | 0.204 | 0.1171 | 0.2 |
| 68 | 4.16 | 10.3 | 0.402 | 0.1157 | 1.3 |
| 69 | 4.22 | 10.3 | 0.226 | 0.1215 | 0.3 |
| 70 | 4.26 | 10.3 | 0.237 | 0.1230 | 0.3 |
| 71 | 4.32 | 10.2 | 0.204 | 0.1276 | 0.2 |
| 72 | 4.42 | 10.2 | 0.182 | 0.1618 | 0.2 |
| 73 | 4.46 | 10.2 | 0.167 | 0.1552 | 0.2 |
| 74 | 4.52 | 10.2 | 0.443 | 0.1404 | 1.0 |
| 75 | 4.60 | 10.2 | 0.334 | 0.1445 | 0.5 |
| 76 | 4.66 | 10.2 | 0.288 | 0.1520 | 0.4 |
| 77 | 4.71 | 10.2 | 0.193 | 0.1442 | 0.2 |
| 78 | 4.75 | 10.2 | 0.176 | 0.1529 | 0.1 |
| 79 | 4.79 | 10.2 | 0.146 | 0.1582 | 0.1 |
| 80 | 4.83 | 10.1 | 0.179 | 0.1677 | 0.2 |
| 81 | 4.93 | 10.1 | 0.525 | 0.1736 | 1.2 |
| 82 | 5.01 | 10.1 | 0.340 | 0.1581 | 0.5 |
| 83 | 5.07 | 10.1 | 0.283 | 0.1504 | 0.4 |
| 84 | 5.13 | 10.1 | 0.080 | 0.1210 | 0.0 |
| 85 | 5.16 | 10.1 | 0.131 | 0.1225 | 0.1 |
| 86 | 5.18 | 10.1 | 0.098 | 0.1252 | 0.1 |
| 87 | 5.20 | 10.1 | 0.194 | 0.1039 | 0.3 |
| 88 | 5.24 | 10.1 | 0.107 | 0.0893 | 0.1 |
| 89 | 5.26 | 10.0 | 0.086 | 0.1115 | 0.1 |
| 90 | 5.29 | 10.0 | 0.118 | 0.0948 | 0.1 |
| 91 | 5.35 | 10.0 | 0.175 | 0.1057 | 0.2 |
| 92 | 5.37 | 10.0 | 0.134 | 0.0962 | 0.1 |
| 93 | 5.40 | 10.0 | 0.150 | 0.0983 | 0.2 |
| 94 | 5.43 | 10.0 | 0.115 | 0.0933 | 0.1 |
| 95 | 5.46 | 10.0 | 0.160 | 0.1020 | 0.2 |
| 96 | 5.49 | 10.0 | 0.146 | 0.1155 | 0.2 |
| 97 | 5.52 | 10.0 | 0.102 | 0.1264 | 0.1 |
| 98 | 5.56 | 10.0 | 0.079 | 0.1240 | 0.0 |
| 99 | 5.59 | 10.0 | 0.099 | 0.1271 | 0.1 |
| 100 | 5.61 | 10.0 | 0.195 | 0.1194 | 0.3 |
| 101 | 5.65 | 10.0 | 0.170 | 0.1131 | 0.2 |
| 102 | 5.67 | 10.0 | 0.140 | 0.1274 | 0.1 |
| 103 | 5.70 | 9.9 | 0.155 | 0.1225 | 0.1 |
| 104 | 5.73 | 9.9 | 0.107 | 0.1187 | 0.1 |
| 105 | 5.77 | 9.9 | 0.190 | 0.1113 | 0.3 |
| 106 | 5.79 | 9.9 | 0.115 | 0.1078 | 0.1 |
| 107 | 5.83 | 9.9 | 0.150 | 0.1172 | 0.1 |
| 108 | 5.87 | 9.9 | 0.148 | 0.1787 | 0.1 |
| 109 | 5.91 | 9.9 | 0.253 | 0.1936 | 0.3 |
| 110 | 5.98 | 9.9 | 0.606 | 0.1873 | 2.2 |
| 111 | 6.15 | 9.8 | 0.226 | 0.2826 | 0.3 |
| 112 | 6.17 | 9.8 | 0.056 | 0.4582 | 0.0 |
| 113 | 6.20 | 9.8 | 0.088 | 0.1978 | 0.0 |
| 114 | 6.23 | 9.8 | 0.090 | 0.2046 | 0.0 |
| 115 | 6.26 | 9.8 | 0.095 | 0.2761 | 0.0 |
| 116 | 6.28 | 9.8 | 0.132 | 0.1946 | 0.1 |
| 117 | 6.34 | 9.8 | 0.192 | 0.1865 | 0.1 |
| 118 | 6.37 | 9.8 | 0.112 | 0.2066 | 0.0 |
| 119 | 6.41 | 9.8 | 0.139 | 0.2223 | 0.1 |
| 120 | 6.45 | 9.8 | 0.225 | 0.2191 | 0.2 |
| 121 | 6.49 | 9.7 | 0.232 | 0.2343 | 0.2 |
| 122 | 6.52 | 9.7 | 0.161 | 0.2061 | 0.1 |
| 123 | 6.62 | 9.7 | 0.232 | 0.2201 | 0.1 |
| 124 | 6.71 | 9.7 | 0.151 | 0.2092 | 0.1 |
| 125 | 6.76 | 9.7 | 0.144 | 0.2200 | 0.1 |
| 126 | 6.83 | 9.7 | 0.177 | 0.2122 | 0.2 |
| 127 | 6.93 | 9.6 | 0.243 | 0.2174 | 0.2 |
| 128 | 7.01 | 9.6 | 0.328 | 0.2319 | 0.4 |
| 129 | 7.08 | 9.6 | 0.262 | 0.2256 | 0.2 |
| 130 | 7.12 | 9.6 | 0.237 | 0.2565 | 0.2 |
| 131 | 7.21 | 9.6 | 0.366 | 0.2386 | 0.4 |
| 132 | 7.26 | 9.5 | 0.268 | 0.2607 | 0.2 |
| 133 | 7.39 | 9.5 | 0.371 | 0.2653 | 0.4 |
| 134 | 7.44 | 9.5 | 0.196 | 0.2617 | 0.1 |
| 135 | 7.51 | 9.5 | 0.282 | 0.2459 | 0.3 |
| 136 | 7.56 | 9.4 | 0.226 | 0.2692 | 0.2 |
| 137 | 7.65 | 9.4 | 0.354 | 0.2308 | 0.4 |
| 138 | 7.73 | 9.4 | 0.441 | 0.2443 | 0.6 |
| 139 | 7.83 | 9.4 | 0.276 | 0.2482 | 0.2 |
| 140 | 7.89 | 9.3 | 0.343 | 0.2414 | 0.3 |
| 141 | 7.94 | 9.3 | 0.390 | 0.2249 | 0.4 |
| 142 | 8.01 | 9.3 | 0.492 | 0.2174 | 0.7 |
| 143 | 8.08 | 9.3 | 0.585 | 0.2341 | 0.9 |
| 144 | 8.15 | 9.3 | 0.451 | 0.2358 | 0.6 |
| 145 | 8.23 | 9.2 | 0.550 | 0.2344 | 0.8 |
| 146 | 8.30 | 9.2 | 0.551 | 0.2383 | 0.8 |
| 147 | 8.45 | 9.2 | 0.216 | 0.2866 | 0.1 |
| 148 | 8.50 | 9.2 | 0.233 | 0.2685 | 0.1 |
| 149 | 8.59 | 9.1 | 0.204 | 0.2079 | 0.1 |
| 150 | 8.65 | 9.1 | 0.223 | 0.2035 | 0.2 |
| 151 | 8.74 | 9.1 | 0.365 | 0.2472 | 0.3 |
| 152 | 8.79 | 9.1 | 0.232 | 0.2589 | 0.1 |
| 153 | 8.87 | 9.0 | 0.273 | 0.2581 | 0.2 |
| 154 | 8.94 | 9.0 | 0.228 | 0.2447 | 0.1 |
| 155 | 9.09 | 9.0 | 0.526 | 0.2796 | 0.7 |
| 156 | 9.16 | 8.9 | 0.489 | 0.2758 | 0.7 |
| 157 | 9.26 | 8.9 | 0.376 | 0.3245 | 0.2 |
| 158 | 9.31 | 8.9 | 0.551 | 0.2776 | 0.7 |
| 159 | 9.41 | 8.9 | 0.628 | 0.3030 | 0.8 |
| 160 | 9.49 | 8.8 | 0.434 | 0.3201 | 0.4 |
| 161 | 9.59 | 8.8 | 0.459 | 0.4149 | 0.5 |
| 162 | 9.65 | 8.8 | 0.169 | 0.4249 | 0.0 |
| 163 | 9.77 | 8.7 | 0.453 | 0.3838 | 0.3 |
| 164 | 9.90 | 8.7 | 0.541 | 0.2537 | 0.7 |
| 165 | 10.02 | 8.6 | 0.407 | 0.2947 | 0.3 |
| 166 | 10.09 | 8.6 | 0.518 | 0.3170 | 0.5 |
| 167 | 10.19 | 8.6 | 0.737 | 0.2899 | 1.2 |
| 168 | 10.28 | 8.5 | 0.476 | 0.3782 | 0.5 |
| 169 | 10.48 | 8.5 | 0.298 | 0.2898 | 0.2 |
| 170 | 10.57 | 8.4 | 0.273 | 0.2994 | 0.2 |
| 171 | 10.72 | 8.4 | 0.369 | 0.2810 | 0.3 |
| 172 | 10.93 | 8.3 | 0.556 | 0.2658 | 0.7 |
| 173 | 11.57 | 8.1 | 1.105 | 0.3769 | 2.0 |
| 174 | 11.77 | 8.0 | 0.921 | 0.3685 | 1.3 |
| 175 | 11.98 | 7.9 | 0.351 | 0.4172 | 0.2 |
| 176 | 12.24 | 7.8 | 0.479 | 0.4969 | 0.3 |
| 177 | 12.35 | 7.8 | 0.278 | 0.5766 | 0.1 |
| 178 | 12.53 | 7.7 | 0.498 | 0.7332 | 0.2 |
| 179 | 12.68 | 7.6 | 0.336 | 0.7932 | 0.1 |
| 180 | 12.85 | 7.6 | 0.467 | 0.8005 | 0.1 |

The heat capacity comes to 1.77 MJ/(m³ K), and the last column to 0.726 W/(m K). The mean mode moves at 0.32 km/s and has a width of 0.16 THz, against a mean spacing between branches of 13.10/180 = 0.073 THz. Weighted by the particle conductivity, the median speed is 1.29 km/s, the median lifetime 23 ps and the median mean free path 30 nm.

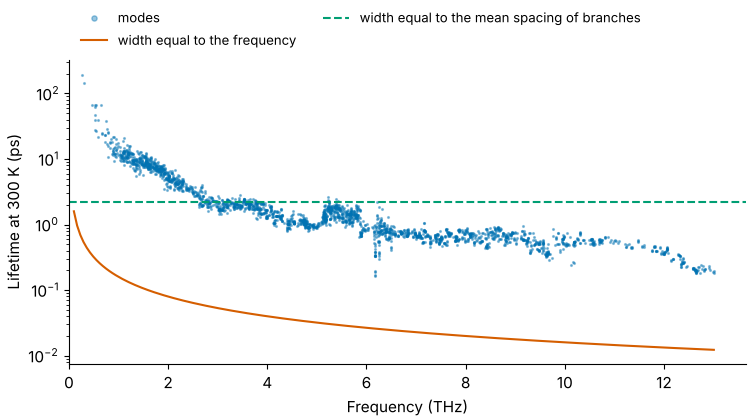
The lifetimes at 300 K of 2,500 modes of S1, picked at random from the mesh's distinct wave vectors. Modes below the dashed line overlap their neighbours, as do some above it where branches crowd. Below the solid line a mode would hardly oscillate, and none of those drawn lies there.

### The conductivity

Conductivities are in W/(m K). x, y and z are the Cartesian axes in which the conventional cell's unit vectors are a = (1.000, 0.000, 0.000), b = (0.000, 1.000, 0.000), c = (−0.395, 0.000, 0.919).

| T (K) | xx | yy | zz | yz | xz | xy | Mean as particles | Mean between branches | Mean in total | Width ÷ frequency, capped at 100%, mean by heat capacity |
| --- | --- | --- | --- | --- | --- | --- | --- | --- | --- | --- |
| 50 | 4.704 | 8.199 | 7.271 | 0.000 | −1.187 | 0.000 | 6.628 | 0.096 | 6.724 | 0.2% |
| 100 | 1.875 | 3.374 | 2.967 | 0.000 | −0.521 | 0.000 | 2.543 | 0.196 | 2.739 | 0.6% |
| 150 | 1.209 | 2.232 | 1.967 | 0.000 | −0.367 | 0.000 | 1.548 | 0.255 | 1.803 | 1.1% |
| 200 | 0.927 | 1.748 | 1.552 | 0.000 | −0.305 | 0.000 | 1.119 | 0.290 | 1.409 | 1.5% |
| 300 | 0.675 | 1.306 | 1.180 | 0.000 | −0.247 | 0.000 | 0.726 | 0.327 | 1.053 | 2.4% |
| 400 | 0.559 | 1.093 | 1.004 | 0.000 | −0.217 | 0.000 | 0.540 | 0.345 | 0.885 | 3.2% |
| 500 | 0.493 | 0.965 | 0.899 | 0.000 | −0.197 | 0.000 | 0.430 | 0.356 | 0.786 | 4.0% |
| 600 | 0.451 | 0.879 | 0.830 | 0.000 | −0.183 | 0.000 | 0.358 | 0.362 | 0.720 | 4.8% |
| 750 | 0.410 | 0.792 | 0.759 | 0.000 | −0.168 | 0.000 | 0.286 | 0.368 | 0.654 | 6.1% |
| 900 | 0.385 | 0.733 | 0.711 | 0.000 | −0.156 | 0.000 | 0.238 | 0.372 | 0.610 | 7.3% |

At 300 K the principal values are 0.574, 1.28 and 1.31, and the terms between branches give 31% of the mean. From 300 to 600 K the mean goes as T to the power −0.55, where particles with a classical heat capacity would give −1. The value at 50 K hangs on few modes, and is the least sure.

With the heat capacity C, the mean conductivity gives the diffusivity κ/C, which sets how fast a change of temperature spreads, and the effusivity √(κC), which sets how much heat a surface takes up.

| T (K) | κ (W/(m K)) | C (MJ/(m³ K)) | Diffusivity (mm²/s) | Effusivity (W √s/(m² K)) |
| --- | --- | --- | --- | --- |
| 100 | 2.74 | 1.14 | 2.40 | 1770 |
| 300 | 1.05 | 1.77 | 0.594 | 1370 |
| 600 | 0.720 | 1.88 | 0.383 | 1160 |

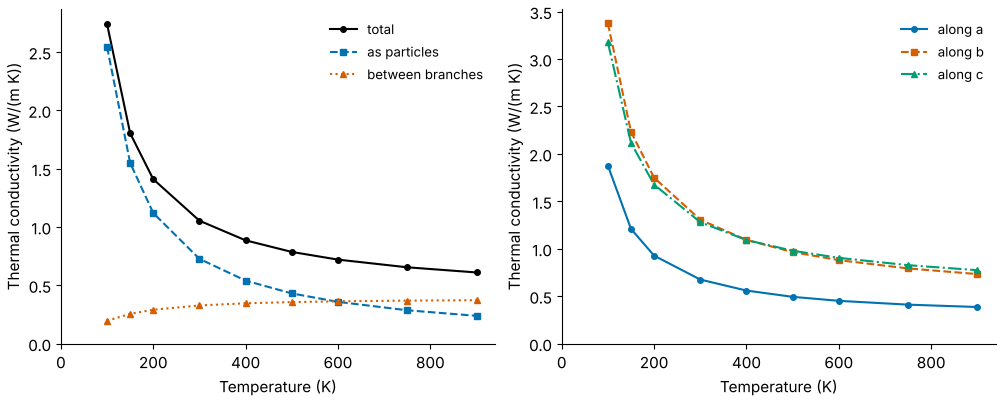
The lattice's thermal conductivity of S1, from the first run (on a mesh, with Lorentzian lines), as the mean over directions with its two parts (left), and in total along the conventional cell's axes (right).

### Which phonons carry it

| Frequency (THz) | Particle conductivity at 300 K (mW/(m K)) |
| --- | --- |
| 0.00 to 0.66 | 306.5 |
| 0.66 to 1.31 | 219.0 |
| 1.31 to 1.97 | 65.1 |
| 1.97 to 2.63 | 38.9 |
| 2.63 to 3.28 | 39.5 |
| 3.28 to 3.94 | 15.7 |
| 3.94 to 4.59 | 8.1 |
| 4.59 to 5.25 | 3.9 |
| 5.25 to 5.91 | 2.6 |
| 5.91 to 6.56 | 3.7 |
| 6.56 to 7.22 | 1.7 |
| 7.22 to 7.88 | 2.8 |
| 7.88 to 8.53 | 4.6 |
| 8.53 to 9.19 | 2.7 |
| 9.19 to 9.84 | 2.9 |
| 9.84 to 10.50 | 3.3 |
| 10.50 to 11.16 | 1.2 |
| 11.16 to 11.81 | 2.7 |
| 11.81 to 12.47 | 1.2 |
| 12.47 to 13.13 | 0.3 |

| Mean free path up to (nm) | Share of the particle conductivity |
| --- | --- |
| 0.24 | 0.8% |
| 0.48 | 2.8% |
| 0.96 | 6.1% |
| 1.9 | 10.1% |
| 3.9 | 19.5% |
| 7.7 | 29.9% |
| 15 | 39.1% |
| 31 | 51.5% |
| 62 | 66.2% |
| 124 | 78.3% |

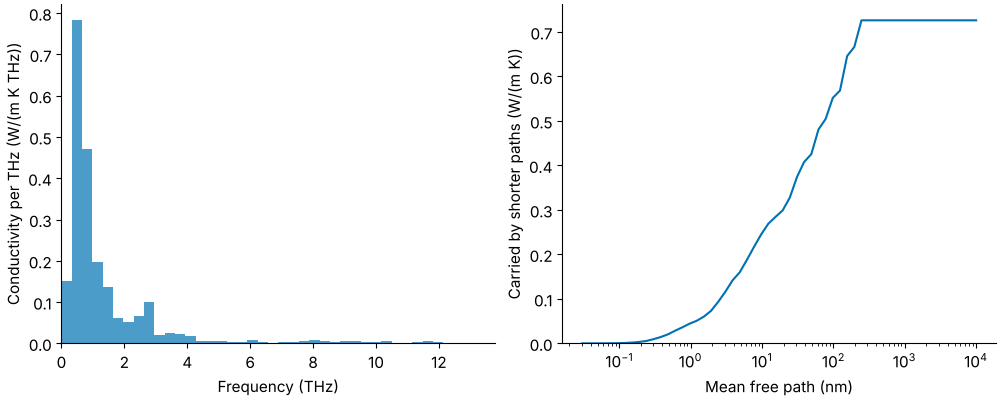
Which phonons of S1 carry the particle part of the conductivity at 300 K, by frequency (left) and accumulated over mean free path (right). Half of it comes from under 0.7 THz, and half from paths shorter than 30 nm.

Walls a distance L apart add a rate of about v/L to each mode. This is the mean conductivity with them, taking the terms between branches as unchanged, beside that of an isotopically pure crystal.

| T (K) | Large crystal | L = 10 nm | L = 30 nm | L = 100 nm | L = 1,000 nm | No isotopes |
| --- | --- | --- | --- | --- | --- | --- |
| 100 | 2.74 | 0.642 | 0.976 | 1.44 | 2.32 | 2.80 |
| 300 | 1.05 | 0.593 | 0.713 | 0.850 | 1.02 | 1.06 |
| 600 | 0.720 | 0.533 | 0.595 | 0.655 | 0.710 | 0.721 |

### Convergence

At 300 K, as means over directions in W/(m K):

| Run | Wave vectors | Range of the constants (Å) | As particles | Between branches | Total |
| --- | --- | --- | --- | --- | --- |
| Main | 72 | 6.13 | 0.726 | 0.327 | 1.053 |
| Coarser mesh | 24 | 6.13 | 0.470 | 0.353 | 0.823 |
| Coarser mesh and shorter range | 24 | 5.03 | 0.467 | 0.353 | 0.820 |

The runs' differences give an error bar on the mean at 300 K. Where the finer mesh gives more, what a mesh misses is taken to go as its spacing.

| Source | Arithmetic | Change (W/(m K)) |
| --- | --- | --- |
| Mesh, carried on to an endless one | (1.053 − 0.823)/(∛(72/24) − 1) | 0.520 |
| Range of the constants | 0.820 − 0.823 | −0.003 |

The root of the sum of their squares is 0.520 W/(m K).

A finite mesh misses the longest sound waves, and relaxation times treat collisions that keep the crystal momentum as if they resisted the flow. Both tend to make the value too low, and leaving out four-phonon scattering and defects makes it too high.

## The polymorph's values

At 300 K the mean is 1.1 ± 0.5 W/(m K). That bar is the mean's alone, and covers the mesh and the range of the third-order constants, but those constants weren't tested against DFT for S1. It doesn't cover the harmonic supercell's size, four-phonon scattering, the shift of frequencies with temperature or defects, which may matter more.

At 300 K S1 conducts 0.675, 1.31 and 1.28 W/(m K) along its conventional axes a, b and c. Half of its particle part comes from mean free paths under 30 nm, and grains of 30 nm would bring the mean down to 0.713 W/(m K).

A screw axis or glide plane pairs bands on the zone's faces. Where the mesh has points there, their heat can be counted as coherence, so that share may be too high and the particle part too low. The total is hardly affected, but the figures for grains and free paths rest on the particle part. In S1 a coarser mesh changes the value at 300 K by −22%, so it isn't converged to better than that. The potential has no spins, so magnetic order, its heat capacity and its coupling to the lattice are left out. No separate long-range electric term is added to the phonons, so the splitting of longitudinal from transverse optical modes is missing at Γ and rough near it. The values are for a perfect crystal, and assume that the phase survives at each temperature.


